# Bound pairs of defects: Ca2Mn2Al6Fe5HgO20, polymorph F1

The nominal charges in Ca2Mn2Al6Fe5HgO20 are Ca +2, Mn +3, Al +3, Fe +2, Hg +2 and O -2.

Defects of opposite charge attract, and two antisites that undo each other can sit side by side. So the cheapest neutral exchanges or pairs of vacancies were put in one cell and relaxed, the first on its chosen site and the second on the nearest site of its kind. A vacancy near its own interstitial wasn't tried. Such a pair may heal, but where it doesn't it can be much cheaper than the two apart. Such a cell is neutral, but its dipole still meets its images. That is taken away as for two point charges, of the size that the two have when apart, in the static permittivity, and half of it joins the error bar, taken at their nominal charges if those are larger.

The supercell of 108 atoms, the settings of VASP's r²SCAN+rVV10+U, the formation energy and the crystal's chemical potentials are those of the native point defects. There the perfect cell's energy was −1203.5506 eV, and the band edges gave E_v = 4.191 eV and a gap of 1.22 eV.

## The Al-on-Mn antisite with the Mn-on-Al antisite

The two sites are 3.38 Å apart in the perfect crystal. VASP printed this energy after each step of the relaxation, in eV, and then these last iterations.

```
   1 F= -.11987995E+04 E0= -.11987989E+04  d E =-.132283E-02  mag=   -18.0000
   1 F= -.12017053E+04 E0= -.12017023E+04  d E =-.120171E+04  mag=   -18.0000
   2 F= -.12019042E+04 E0= -.12018995E+04  d E =-.120190E+04  mag=   -18.0000
   3 F= -.12010899E+04 E0= -.12010899E+04  d E =-.120109E+04  mag=   -18.0000
   4 F= -.12023135E+04 E0= -.12023135E+04  d E =-.120231E+04  mag=   -18.0000
   5 F= -.12024207E+04 E0= -.12024207E+04  d E =-.120242E+04  mag=   -18.0000
   6 F= -.12025877E+04 E0= -.12025877E+04  d E =-.120259E+04  mag=   -18.0000
   7 F= -.12026479E+04 E0= -.12026479E+04  d E =-.120265E+04  mag=   -18.0000
   8 F= -.12026942E+04 E0= -.12026942E+04  d E =-.120269E+04  mag=   -18.0000
   9 F= -.12027126E+04 E0= -.12027126E+04  d E =-.120271E+04  mag=   -18.0000
  10 F= -.12027222E+04 E0= -.12027222E+04  d E =-.120272E+04  mag=   -18.0000
  11 F= -.12027271E+04 E0= -.12027271E+04  d E =-.120273E+04  mag=   -18.0000
  12 F= -.12027176E+04 E0= -.12027176E+04  d E =-.120272E+04  mag=   -18.0000
  13 F= -.12027288E+04 E0= -.12027288E+04  d E =-.120273E+04  mag=   -18.0000
  14 F= -.12026954E+04 E0= -.12026954E+04  d E =-.120270E+04  mag=   -18.0000
  15 F= -.12027431E+04 E0= -.12027431E+04  d E =-.120274E+04  mag=   -18.0000
  16 F= -.12027453E+04 E0= -.12027453E+04  d E =-.120275E+04  mag=   -18.0000
  17 F= -.12025439E+04 E0= -.12025439E+04  d E =-.120254E+04  mag=   -18.0000
  18 F= -.12027400E+04 E0= -.12027400E+04  d E =-.120274E+04  mag=   -18.0000
  19 F= -.12027190E+04 E0= -.12027190E+04  d E =-.120272E+04  mag=   -18.0000
  20 F= -.12027432E+04 E0= -.12027432E+04  d E =-.120274E+04  mag=   -18.0000
  21 F= -.12027343E+04 E0= -.12027343E+04  d E =-.120273E+04  mag=   -18.0000
  22 F= -.12027457E+04 E0= -.12027457E+04  d E =-.120275E+04  mag=   -18.0000
   1 F= -.12027463E+04 E0= -.12027463E+04  d E =-.230880E-16  mag=   -18.0000
   1 F= -.12027466E+04 E0= -.12027466E+04  d E =-.321236E-25  mag=   -18.0001
   1 F= -.12027466E+04 E0= -.12027466E+04  d E =-.120275E+04  mag=   -18.0000
   2 F= -.12027516E+04 E0= -.12027516E+04  d E =-.120275E+04  mag=   -18.0000
   3 F= -.12027512E+04 E0= -.12027512E+04  d E =-.120275E+04  mag=   -18.0000
   4 F= -.12027515E+04 E0= -.12027515E+04  d E =-.120275E+04  mag=   -18.0000
   5 F= -.12027516E+04 E0= -.12027516E+04  d E =-.120275E+04  mag=   -18.0000
   6 F= -.12027523E+04 E0= -.12027523E+04  d E =-.120275E+04  mag=   -18.0000
   1 F= -.12027525E+04 E0= -.12027525E+04  d E =-.262685E-15  mag=   -18.0000
   1 F= -.12027515E+04 E0= -.12027515E+04  d E =-.357807E-16  mag=   -17.9982
   1 F= -.12027511E+04 E0= -.12027511E+04  d E =-.120275E+04  mag=   -18.0000
   2 F= -.12027519E+04 E0= -.12027519E+04  d E =-.120275E+04  mag=   -18.0000
   1 F= -.12027507E+04 E0= -.12027507E+04  d E =-.173977E-12  mag=   -18.0000
   1 F= -.12027528E+04 E0= -.12027528E+04  d E =-.137856E-20  mag=   -18.0000

       N       E                     dE             d eps       ncg     rms          rms(c)
...
DAV:   6    -0.120275931542E+04    0.10426E-02   -0.95166E-03  2310   0.224E-01    0.308E-01
DAV:   7    -0.120275639974E+04    0.29157E-02   -0.67241E-03  2355   0.318E-01    0.144E-01
DAV:   8    -0.120275440988E+04    0.19899E-02   -0.49684E-03  2175   0.330E-01    0.180E-01
DAV:   9    -0.120275280406E+04    0.16058E-02   -0.44500E-03  1965   0.305E-01    0.131E-01
DAV:  10    -0.120275286328E+04   -0.59224E-04   -0.61086E-03  1920   0.179E-01    0.116E-01
DAV:  11    -0.120275277392E+04    0.89363E-04   -0.51993E-04   990   0.787E-02
   1 F= -.12027528E+04 E0= -.12027528E+04  d E =-.137856E-20  mag=   -18.0000

  free  energy   TOTEN  =     -1202.75277392 eV
  energy  without entropy=    -1202.75277392  energy(sigma->0) =    -1202.75277392
```

With the other k-point the same atoms gave this.

```
   1 F= -.12027519E+04 E0= -.12027519E+04  d E =-.745234E-26  mag=   -18.0000
```

Among the native defects, the two relaxed states gave these values.

| State | E_defect − E_perfect (eV) | Far atoms' constant (V) | E_corr (eV) | E_f against the pure elements, at E_F = 0 (eV) |
|---|---|---|---|---|
| Al-on-Mn antisite at 0 | 3.968 | 0.000 | 0.000 | −1.92 |
| Mn-on-Al antisite at 0 | −3.345 | 0.000 | 0.000 | 2.54 |

The pair's cell lies −1202.7528 − (−1203.5506) = 0.798 eV from the perfect one, and its largest force ended at 0.027 eV/Å. The last 5 of those steps, a run of their own, and the second sampling of k took 6 min of wall time on 60 CPU cores. Far apart the two are cheapest at charges 0 and 0, where they cost (3.968) + (0.000) + (−3.345) + (0.000) = 0.623 eV, counting each one's difference and its correction. Their binding energy is 0.623 − (0.798) = −0.17 ± 0.55 eV, where a positive value means that they attract. The error bar covers the k-points, the corrections and the three relaxations, and leaves out strain between images and the functional. An exchange adds and removes nothing, so the pair costs 0.80 eV under any conditions.

## The Al-on-Fe antisite with the Fe-on-Al antisite

The two sites are 3.18 Å apart in the perfect crystal. VASP printed this energy after each step of the relaxation, in eV, and then these last iterations.

```
   1 F= -.11992493E+04 E0= -.11992493E+04  d E =-.132725E-14  mag=   -16.0008
   1 F= -.12009208E+04 E0= -.12009208E+04  d E =-.120092E+04  mag=   -15.9729
   2 F= -.12012518E+04 E0= -.12012518E+04  d E =-.120125E+04  mag=   -15.9829
   3 F= -.12015714E+04 E0= -.12015714E+04  d E =-.120157E+04  mag=   -15.9979
   4 F= -.12017190E+04 E0= -.12017190E+04  d E =-.120172E+04  mag=   -16.0014
   5 F= -.12019345E+04 E0= -.12019345E+04  d E =-.120193E+04  mag=   -15.9994
   6 F= -.12017459E+04 E0= -.12017459E+04  d E =-.120175E+04  mag=   -16.0001
   7 F= -.12020584E+04 E0= -.12020584E+04  d E =-.120206E+04  mag=   -16.0007
   8 F= -.12021354E+04 E0= -.12021354E+04  d E =-.120214E+04  mag=   -15.9990
   9 F= -.12021673E+04 E0= -.12021673E+04  d E =-.120217E+04  mag=   -15.9997
  10 F= -.12021866E+04 E0= -.12021866E+04  d E =-.120219E+04  mag=   -16.0003
  11 F= -.12021904E+04 E0= -.12021904E+04  d E =-.120219E+04  mag=   -15.9997
  12 F= -.12021929E+04 E0= -.12021929E+04  d E =-.120219E+04  mag=   -15.9997
  13 F= -.12021938E+04 E0= -.12021938E+04  d E =-.120219E+04  mag=   -15.9998
  14 F= -.12021945E+04 E0= -.12021945E+04  d E =-.120219E+04  mag=   -15.9996
  15 F= -.12021950E+04 E0= -.12021950E+04  d E =-.120220E+04  mag=   -15.9999
  16 F= -.12021957E+04 E0= -.12021957E+04  d E =-.120220E+04  mag=   -15.9999
  17 F= -.12021953E+04 E0= -.12021953E+04  d E =-.120220E+04  mag=   -16.0000
  18 F= -.12021955E+04 E0= -.12021955E+04  d E =-.120220E+04  mag=   -16.0003
   1 F= -.12021961E+04 E0= -.12021961E+04  d E =-.366568E-32  mag=   -16.0000

       N       E                     dE             d eps       ncg     rms          rms(c)
...
DAV:   6    -0.120220094420E+04    0.64326E-04   -0.23061E-02  2000   0.358E-01    0.512E-01
DAV:   7    -0.120219834322E+04    0.26010E-02   -0.96438E-03  2216   0.260E-01    0.303E-01
DAV:   8    -0.120219736039E+04    0.98283E-03   -0.96178E-03  2016   0.276E-01    0.198E-01
DAV:   9    -0.120219627742E+04    0.10830E-02   -0.33105E-03  1928   0.256E-01    0.198E-01
DAV:  10    -0.120219624197E+04    0.35449E-04   -0.26283E-03  1768   0.135E-01    0.119E-01
DAV:  11    -0.120219606358E+04    0.17839E-03   -0.74256E-04  1064   0.106E-01
   1 F= -.12021961E+04 E0= -.12021961E+04  d E =-.366568E-32  mag=   -16.0000

  free  energy   TOTEN  =     -1202.19606358 eV
  energy  without entropy=    -1202.19606358  energy(sigma->0) =    -1202.19606358
```

With the other k-point the same atoms gave this.

```
   1 F= -.12016806E+04 E0= -.12016806E+04  d E =-.586800E-12  mag=   -15.9977
```

Among the native defects, the two relaxed states gave these values.

| State | E_defect − E_perfect (eV) | Far atoms' constant (V) | E_corr (eV) | E_f against the pure elements, at E_F = 0 (eV) |
|---|---|---|---|---|
| Al-on-Fe antisite at 0 | 2.113 | 0.000 | 0.000 | −3.32 |
| Fe-on-Al antisite at 0 | −2.117 | 0.000 | 0.000 | 3.32 |

The pair's cell lies −1202.1961 − (−1203.5506) = 1.354 eV from the perfect one, and its largest force ended at 0.078 eV/Å. The relaxation and the second sampling of k took 69 min of wall time on 16 CPU cores. Far apart the two are cheapest at charges 0 and 0, where they cost (2.113) + (0.000) + (−2.117) + (0.000) = −0.004 eV, counting each one's difference and its correction. Their binding energy is −0.004 − (1.354) = −1.36 ± 0.52 eV, where a positive value means that they attract. The error bar covers the k-points, the corrections and the three relaxations, and leaves out strain between images and the functional. An exchange adds and removes nothing, so the pair costs 1.35 eV under any conditions.

## The Ca-on-Fe antisite with the Fe-on-Ca antisite

The two sites are 3.25 Å apart in the perfect crystal. VASP printed this energy after each step of the relaxation, in eV, and then these last iterations.

```
   1 F= -.11988881E+04 E0= -.11988881E+04  d E =-.146435E-33  mag=   -18.0000
   1 F= -.12006296E+04 E0= -.12006296E+04  d E =-.120063E+04  mag=   -18.0000
   2 F= -.12011918E+04 E0= -.12011918E+04  d E =-.120119E+04  mag=   -18.0000
   3 F= -.12014844E+04 E0= -.12014844E+04  d E =-.120148E+04  mag=   -18.0000
   4 F= -.12015814E+04 E0= -.12015814E+04  d E =-.120158E+04  mag=   -18.0000
   5 F= -.12016750E+04 E0= -.12016750E+04  d E =-.120167E+04  mag=   -18.0000
   6 F= -.12018435E+04 E0= -.12018435E+04  d E =-.120184E+04  mag=   -18.0000
   7 F= -.12019310E+04 E0= -.12019310E+04  d E =-.120193E+04  mag=   -18.0000
   8 F= -.12019440E+04 E0= -.12019440E+04  d E =-.120194E+04  mag=   -18.0000
   9 F= -.12019654E+04 E0= -.12019654E+04  d E =-.120197E+04  mag=   -18.0000
  10 F= -.12019376E+04 E0= -.12019376E+04  d E =-.120194E+04  mag=   -18.0000
  11 F= -.12019725E+04 E0= -.12019725E+04  d E =-.120197E+04  mag=   -18.0000
  12 F= -.12019766E+04 E0= -.12019766E+04  d E =-.120198E+04  mag=   -18.0000
  13 F= -.12019361E+04 E0= -.12019361E+04  d E =-.120194E+04  mag=   -18.0000
  14 F= -.12019778E+04 E0= -.12019778E+04  d E =-.120198E+04  mag=   -18.0000
  15 F= -.12019821E+04 E0= -.12019821E+04  d E =-.120198E+04  mag=   -18.0000
  16 F= -.12019671E+04 E0= -.12019671E+04  d E =-.120197E+04  mag=   -18.0000
  17 F= -.12019825E+04 E0= -.12019825E+04  d E =-.120198E+04  mag=   -18.0000
  18 F= -.12017606E+04 E0= -.12017606E+04  d E =-.120176E+04  mag=   -18.0000
  19 F= -.12019693E+04 E0= -.12019693E+04  d E =-.120197E+04  mag=   -18.0000
   1 F= -.12019770E+04 E0= -.12019770E+04  d E =-.814000E-16  mag=   -18.0000
   1 F= -.12019638E+04 E0= -.12019638E+04  d E =-.329024E-18  mag=   -18.0002
   1 F= -.12019779E+04 E0= -.12019779E+04  d E =-.120198E+04  mag=   -18.0000
   2 F= -.12019866E+04 E0= -.12019866E+04  d E =-.120199E+04  mag=   -18.0000
   3 F= -.12019875E+04 E0= -.12019875E+04  d E =-.120199E+04  mag=   -18.0000
   4 F= -.12019876E+04 E0= -.12019876E+04  d E =-.120199E+04  mag=   -18.0000
   5 F= -.12019885E+04 E0= -.12019885E+04  d E =-.120199E+04  mag=   -18.0000
   1 F= -.12019891E+04 E0= -.12019891E+04  d E =-.261391E-18  mag=   -18.0000
   1 F= -.12013339E+04 E0= -.12013339E+04  d E =-.306035E-17  mag=   -18.0052
   1 F= -.12018431E+04 E0= -.12018431E+04  d E =-.120184E+04  mag=   -18.0000
   2 F= -.12019313E+04 E0= -.12019313E+04  d E =-.120193E+04  mag=   -18.0000
   3 F= -.12019565E+04 E0= -.12019565E+04  d E =-.120196E+04  mag=   -18.0000
   4 F= -.12019638E+04 E0= -.12019638E+04  d E =-.120196E+04  mag=   -18.0000
   5 F= -.12019666E+04 E0= -.12019666E+04  d E =-.120197E+04  mag=   -18.0000
   6 F= -.12019685E+04 E0= -.12019685E+04  d E =-.120197E+04  mag=   -18.0000
   1 F= -.12019693E+04 E0= -.12019693E+04  d E =-.741397E-14  mag=   -18.0000

       N       E                     dE             d eps       ncg     rms          rms(c)
...
DAV:   3    -0.120199500581E+04    0.20382E-01   -0.14628E-02  1935   0.445E-01    0.866E-01
DAV:   4    -0.120196736349E+04    0.27642E-01   -0.84910E-02  1965   0.100E+00    0.281E-01
DAV:   5    -0.120197019895E+04   -0.28355E-02   -0.37304E-02  1725   0.417E-01    0.322E-01
DAV:   6    -0.120196997403E+04    0.22492E-03   -0.28665E-03  2010   0.141E-01    0.243E-01
DAV:   7    -0.120196942910E+04    0.54493E-03   -0.17012E-03  1740   0.109E-01    0.148E-01
DAV:   8    -0.120196925073E+04    0.17837E-03   -0.15761E-03  1605   0.105E-01
   1 F= -.12019693E+04 E0= -.12019693E+04  d E =-.741397E-14  mag=   -18.0000

  free  energy   TOTEN  =     -1201.96925073 eV
  energy  without entropy=    -1201.96925073  energy(sigma->0) =    -1201.96925073
```

With the other k-point the same atoms gave this.

```
   1 F= -.12019717E+04 E0= -.12019717E+04  d E =-.209021E-41  mag=   -18.0000
```

Among the native defects, the two relaxed states gave these values.

| State | E_defect − E_perfect (eV) | Far atoms' constant (V) | E_corr (eV) | E_f against the pure elements, at E_F = 0 (eV) |
|---|---|---|---|---|
| Ca-on-Fe antisite at 0 | 3.099 | 0.000 | 0.000 | −2.26 |
| Fe-on-Ca antisite at 0 | −1.779 | 0.000 | 0.000 | 3.58 |

The pair's cell lies −1201.9693 − (−1203.5506) = 1.581 eV from the perfect one, and its largest force ended at 0.028 eV/Å. The last 8 of those steps, a run of their own, and the second sampling of k took 37 min of wall time on 60 CPU cores. Far apart the two are cheapest at charges 0 and 0, where they cost (3.099) + (0.000) + (−1.779) + (0.000) = 1.320 eV, counting each one's difference and its correction. Their binding energy is 1.320 − (1.581) = −0.26 ± 0.01 eV, where a positive value means that they attract. The error bar covers the k-points, the corrections and the three relaxations, and leaves out strain between images and the functional. An exchange adds and removes nothing, so the pair costs 1.58 eV under any conditions.

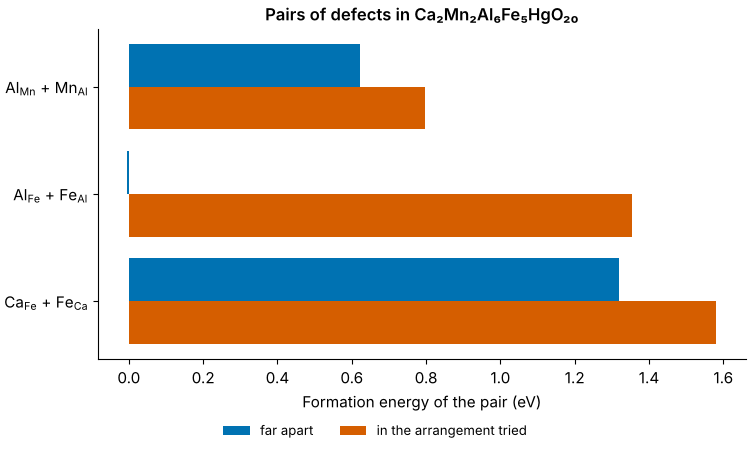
Each neutral pair's formation energy with its two defects far apart, and with the second on the nearest site of its kind to the first one's chosen site, which needn't be the closest pair in the crystal. The difference is their binding energy. A subscript is the site.

One arrangement of each pair was tried: the first defect on its chosen site, and the second on the nearest to that, which needn't be its own best. Another may bind more strongly.
